# Local structure and the atoms' vibrations: Na4Li4In5Cu5P6, polymorph S4

The nominal charges in Na4Li4In5Cu5P6 are Na +1, Li +1, In +1, Cu +1 and P -3.

The phonons here are calculated in the learned interatomic potential that was used for the structure search.

Total scattering and X-ray absorption fine structure see distances between atoms, blurred by vibration. Neighbours tend to move together, so the blur is less than their separate motions would give. For two atoms joined by the unit vector d, the mean square relative displacement is σ² = d·U₁·d + d·U₂·d − 2⟨(d·u₁)(d·u₂)⟩, where U is an atom's own mean square displacement and the last term is summed over all the phonons with their phases.

## Polymorph S4

The phonons are the learned potential's, from a supercell of 2544 atoms and a mesh of 16×4×4 wave vectors. Distances are those of its static structure, with no thermal expansion.

### Near contacts

Each row is a set of contacts that symmetry makes equal, in the first shell of its two elements. Two elements are listed if their shortest distance is within 1.25 times the larger of their nearest-neighbour distances. A shell ends at the widest gap in their distances that begins within 1.35 times the shortest. σ² is in Å². The last column is the share of the two atoms' separate motion at 300 K that their moving together removes.

| Pair | Length (Å) | In the primitive cell | σ² at 20 K | σ² at 100 K | σ² at 200 K | σ² at 300 K | σ² at 450 K | σ² at 600 K | Correlation |
| --- | --- | --- | --- | --- | --- | --- | --- | --- | --- |
| Li–Li | 2.645 | 1 | 0.0128 | 0.0133 | 0.0157 | 0.0195 | 0.0263 | 0.0336 | 39% |
| Li–Li | 2.707 | 1 | 0.0133 | 0.0140 | 0.0167 | 0.0209 | 0.0284 | 0.0364 | 35% |
| Li–Li | 3.126 | 1 | 0.0178 | 0.0197 | 0.0264 | 0.0352 | 0.0498 | 0.0649 | 28% |
| Na–Li | 2.942 | 1 | 0.0106 | 0.0116 | 0.0152 | 0.0200 | 0.0280 | 0.0364 | 35% |
| Na–Li | 2.973 | 1 | 0.0106 | 0.0119 | 0.0158 | 0.0209 | 0.0294 | 0.0383 | 30% |
| Na–Li | 3.023 | 1 | 0.0113 | 0.0126 | 0.0170 | 0.0226 | 0.0320 | 0.0417 | 32% |
| Na–Li | 3.035 | 1 | 0.0115 | 0.0128 | 0.0174 | 0.0232 | 0.0328 | 0.0428 | 32% |
| Na–Li | 3.036 | 1 | 0.0110 | 0.0120 | 0.0158 | 0.0209 | 0.0294 | 0.0382 | 30% |
| Na–Li | 3.049 | 1 | 0.0104 | 0.0116 | 0.0154 | 0.0204 | 0.0287 | 0.0373 | 27% |
| Na–Li | 3.064 | 1 | 0.0109 | 0.0123 | 0.0168 | 0.0224 | 0.0317 | 0.0413 | 29% |
| Na–Li | 3.104 | 1 | 0.0109 | 0.0123 | 0.0166 | 0.0221 | 0.0312 | 0.0406 | 29% |
| Na–Li | 3.152 | 1 | 0.0113 | 0.0129 | 0.0178 | 0.0239 | 0.0339 | 0.0442 | 20% |
| Na–Li | 3.188 | 1 | 0.0120 | 0.0143 | 0.0205 | 0.0279 | 0.0399 | 0.0522 | 23% |
| Na–Li | 3.203 | 1 | 0.0124 | 0.0141 | 0.0196 | 0.0265 | 0.0377 | 0.0493 | 23% |
| Na–Li | 3.465 | 1 | 0.0118 | 0.0139 | 0.0197 | 0.0267 | 0.0381 | 0.0498 | 17% |
| Na–Li | 3.474 | 1 | 0.0141 | 0.0165 | 0.0240 | 0.0331 | 0.0477 | 0.0626 | 22% |
| Na–Li | 3.529 | 1 | 0.0145 | 0.0173 | 0.0255 | 0.0353 | 0.0509 | 0.0668 | 22% |
| Na–Li | 3.584 | 1 | 0.0141 | 0.0168 | 0.0246 | 0.0340 | 0.0490 | 0.0644 | 17% |
| Na–Li | 3.671 | 1 | 0.0173 | 0.0217 | 0.0338 | 0.0476 | 0.0694 | 0.0916 | 19% |
| Na–Li | 3.720 | 1 | 0.0178 | 0.0222 | 0.0346 | 0.0488 | 0.0712 | 0.0939 | 13% |
| Li–P | 2.432 | 1 | 0.0072 | 0.0074 | 0.0085 | 0.0104 | 0.0137 | 0.0174 | 51% |
| Li–P | 2.443 | 1 | 0.0074 | 0.0076 | 0.0088 | 0.0108 | 0.0143 | 0.0182 | 49% |
| Li–P | 2.473 | 1 | 0.0079 | 0.0082 | 0.0096 | 0.0120 | 0.0161 | 0.0206 | 47% |
| Li–P | 2.480 | 1 | 0.0080 | 0.0084 | 0.0099 | 0.0123 | 0.0166 | 0.0212 | 50% |
| Li–P | 2.527 | 1 | 0.0085 | 0.0089 | 0.0107 | 0.0136 | 0.0185 | 0.0238 | 49% |
| Li–P | 2.538 | 1 | 0.0080 | 0.0086 | 0.0106 | 0.0134 | 0.0182 | 0.0234 | 31% |
| Li–P | 2.544 | 1 | 0.0084 | 0.0089 | 0.0110 | 0.0141 | 0.0192 | 0.0248 | 32% |
| Li–P | 2.551 | 1 | 0.0093 | 0.0098 | 0.0121 | 0.0156 | 0.0215 | 0.0278 | 42% |
| Li–P | 2.567 | 1 | 0.0087 | 0.0093 | 0.0114 | 0.0145 | 0.0199 | 0.0257 | 32% |
| Li–P | 2.580 | 1 | 0.0094 | 0.0103 | 0.0132 | 0.0171 | 0.0239 | 0.0309 | 34% |
| Li–P | 2.601 | 1 | 0.0090 | 0.0097 | 0.0121 | 0.0156 | 0.0215 | 0.0278 | 26% |
| Li–P | 2.604 | 1 | 0.0104 | 0.0112 | 0.0145 | 0.0190 | 0.0267 | 0.0347 | 30% |
| Li–P | 2.605 | 1 | 0.0094 | 0.0100 | 0.0126 | 0.0163 | 0.0226 | 0.0292 | 37% |
| Li–P | 2.626 | 1 | 0.0096 | 0.0104 | 0.0134 | 0.0175 | 0.0244 | 0.0316 | 31% |
| Li–P | 2.633 | 1 | 0.0102 | 0.0110 | 0.0144 | 0.0190 | 0.0266 | 0.0345 | 33% |
| Li–P | 2.645 | 1 | 0.0112 | 0.0123 | 0.0166 | 0.0222 | 0.0314 | 0.0410 | 33% |
| Li–P | 2.650 | 1 | 0.0104 | 0.0114 | 0.0150 | 0.0199 | 0.0279 | 0.0363 | 31% |
| Li–P | 2.651 | 1 | 0.0113 | 0.0125 | 0.0168 | 0.0225 | 0.0319 | 0.0416 | 33% |
| Li–P | 2.659 | 1 | 0.0114 | 0.0126 | 0.0171 | 0.0229 | 0.0325 | 0.0424 | 30% |
| Li–P | 2.663 | 1 | 0.0097 | 0.0109 | 0.0143 | 0.0189 | 0.0264 | 0.0344 | 22% |
| Li–P | 2.666 | 1 | 0.0115 | 0.0127 | 0.0172 | 0.0232 | 0.0328 | 0.0429 | 28% |
| Li–P | 2.671 | 1 | 0.0106 | 0.0119 | 0.0161 | 0.0215 | 0.0304 | 0.0396 | 22% |
| Li–P | 2.672 | 1 | 0.0099 | 0.0111 | 0.0147 | 0.0194 | 0.0272 | 0.0354 | 27% |
| Li–P | 2.675 | 1 | 0.0114 | 0.0126 | 0.0172 | 0.0231 | 0.0327 | 0.0427 | 31% |
| Li–P | 2.739 | 1 | 0.0119 | 0.0136 | 0.0189 | 0.0257 | 0.0366 | 0.0479 | 21% |
| Li–P | 2.831 | 1 | 0.0145 | 0.0178 | 0.0269 | 0.0376 | 0.0544 | 0.0717 | 8% |
| Li–P | 2.832 | 1 | 0.0147 | 0.0182 | 0.0277 | 0.0387 | 0.0562 | 0.0740 | 8% |
| Li–Cu | 2.463 | 1 | 0.0070 | 0.0075 | 0.0091 | 0.0114 | 0.0154 | 0.0197 | 48% |
| Li–Cu | 2.522 | 1 | 0.0074 | 0.0083 | 0.0106 | 0.0137 | 0.0190 | 0.0245 | 47% |
| Li–Cu | 2.539 | 1 | 0.0079 | 0.0084 | 0.0103 | 0.0131 | 0.0180 | 0.0231 | 45% |
| Li–Cu | 2.541 | 1 | 0.0080 | 0.0086 | 0.0106 | 0.0136 | 0.0187 | 0.0241 | 50% |
| Li–Cu | 2.574 | 1 | 0.0083 | 0.0089 | 0.0113 | 0.0147 | 0.0204 | 0.0263 | 40% |
| Li–Cu | 2.580 | 1 | 0.0085 | 0.0091 | 0.0115 | 0.0150 | 0.0208 | 0.0269 | 41% |
| Li–Cu | 2.613 | 1 | 0.0090 | 0.0096 | 0.0123 | 0.0160 | 0.0224 | 0.0290 | 40% |
| Li–Cu | 2.618 | 1 | 0.0090 | 0.0097 | 0.0124 | 0.0162 | 0.0226 | 0.0293 | 40% |
| Li–Cu | 2.624 | 1 | 0.0101 | 0.0111 | 0.0150 | 0.0201 | 0.0284 | 0.0370 | 45% |
| Li–Cu | 2.631 | 1 | 0.0085 | 0.0100 | 0.0135 | 0.0180 | 0.0253 | 0.0330 | 42% |
| Li–Cu | 2.638 | 1 | 0.0100 | 0.0107 | 0.0140 | 0.0186 | 0.0262 | 0.0341 | 39% |
| Li–Cu | 2.646 | 1 | 0.0101 | 0.0108 | 0.0143 | 0.0189 | 0.0267 | 0.0348 | 39% |
| Li–Cu | 2.685 | 1 | 0.0092 | 0.0103 | 0.0138 | 0.0183 | 0.0257 | 0.0335 | 40% |
| Li–Cu | 2.712 | 1 | 0.0094 | 0.0107 | 0.0144 | 0.0192 | 0.0272 | 0.0354 | 38% |
| Li–Cu | 2.753 | 1 | 0.0113 | 0.0131 | 0.0187 | 0.0256 | 0.0367 | 0.0480 | 46% |
| Li–Cu | 2.810 | 1 | 0.0123 | 0.0144 | 0.0209 | 0.0288 | 0.0415 | 0.0545 | 32% |
| Li–Cu | 2.837 | 1 | 0.0096 | 0.0115 | 0.0162 | 0.0219 | 0.0311 | 0.0407 | 19% |
| Li–Cu | 2.997 | 1 | 0.0113 | 0.0152 | 0.0232 | 0.0324 | 0.0469 | 0.0617 | 22% |
| Li–Cu | 3.100 | 1 | 0.0091 | 0.0114 | 0.0164 | 0.0223 | 0.0317 | 0.0415 | 13% |
| Li–Cu | 3.218 | 1 | 0.0091 | 0.0112 | 0.0160 | 0.0217 | 0.0308 | 0.0403 | 10% |
| Li–Cu | 3.288 | 1 | 0.0112 | 0.0143 | 0.0214 | 0.0296 | 0.0427 | 0.0562 | 12% |
| Li–In | 2.820 | 1 | 0.0075 | 0.0082 | 0.0104 | 0.0135 | 0.0186 | 0.0241 | 44% |
| Li–In | 2.847 | 1 | 0.0078 | 0.0085 | 0.0110 | 0.0142 | 0.0198 | 0.0256 | 43% |
| Li–In | 2.851 | 1 | 0.0088 | 0.0097 | 0.0127 | 0.0168 | 0.0235 | 0.0306 | 41% |
| Li–In | 2.963 | 1 | 0.0077 | 0.0087 | 0.0112 | 0.0146 | 0.0203 | 0.0263 | 33% |
| Li–In | 2.998 | 1 | 0.0091 | 0.0100 | 0.0132 | 0.0175 | 0.0246 | 0.0320 | 34% |
| Li–In | 3.053 | 1 | 0.0112 | 0.0127 | 0.0179 | 0.0245 | 0.0351 | 0.0460 | 33% |
| Li–In | 3.057 | 1 | 0.0113 | 0.0129 | 0.0184 | 0.0252 | 0.0361 | 0.0473 | 33% |
| Li–In | 3.096 | 1 | 0.0105 | 0.0125 | 0.0180 | 0.0246 | 0.0353 | 0.0463 | 31% |
| Li–In | 3.097 | 1 | 0.0105 | 0.0126 | 0.0181 | 0.0249 | 0.0357 | 0.0468 | 31% |
| Li–In | 3.160 | 1 | 0.0112 | 0.0144 | 0.0217 | 0.0302 | 0.0436 | 0.0574 | 11% |
| Li–In | 3.181 | 1 | 0.0110 | 0.0124 | 0.0173 | 0.0236 | 0.0337 | 0.0442 | 29% |
| Li–In | 3.184 | 1 | 0.0110 | 0.0124 | 0.0174 | 0.0237 | 0.0340 | 0.0445 | 29% |
| Li–In | 3.261 | 1 | 0.0100 | 0.0130 | 0.0191 | 0.0264 | 0.0380 | 0.0499 | 18% |
| Li–In | 3.294 | 1 | 0.0101 | 0.0130 | 0.0192 | 0.0265 | 0.0382 | 0.0501 | 16% |
| Li–In | 3.351 | 1 | 0.0140 | 0.0190 | 0.0303 | 0.0430 | 0.0628 | 0.0829 | 17% |
| Li–In | 3.354 | 1 | 0.0128 | 0.0158 | 0.0238 | 0.0333 | 0.0483 | 0.0637 | 20% |
| Na–Na | 3.319 | 1 | 0.0086 | 0.0108 | 0.0170 | 0.0240 | 0.0351 | 0.0463 | 28% |
| Na–Na | 3.337 | 1 | 0.0089 | 0.0112 | 0.0178 | 0.0253 | 0.0370 | 0.0489 | 29% |
| Na–Na | 3.337 | 1 | 0.0088 | 0.0111 | 0.0176 | 0.0250 | 0.0366 | 0.0484 | 29% |
| Na–Na | 3.350 | 1 | 0.0088 | 0.0112 | 0.0177 | 0.0252 | 0.0369 | 0.0487 | 29% |
| Na–Na | 3.356 | 1 | 0.0089 | 0.0112 | 0.0178 | 0.0253 | 0.0369 | 0.0488 | 27% |
| Na–Na | 3.364 | 1 | 0.0089 | 0.0113 | 0.0179 | 0.0254 | 0.0372 | 0.0492 | 28% |
| Na–Na | 3.453 | 1 | 0.0095 | 0.0122 | 0.0197 | 0.0282 | 0.0413 | 0.0546 | 28% |
| Na–Na | 3.455 | 1 | 0.0095 | 0.0123 | 0.0198 | 0.0284 | 0.0416 | 0.0550 | 27% |
| Na–Na | 3.461 | 1 | 0.0092 | 0.0120 | 0.0192 | 0.0274 | 0.0402 | 0.0531 | 25% |
| Na–Na | 3.512 | 1 | 0.0094 | 0.0123 | 0.0199 | 0.0284 | 0.0417 | 0.0551 | 23% |
| Na–Na | 3.748 | 1 | 0.0088 | 0.0113 | 0.0180 | 0.0256 | 0.0375 | 0.0496 | 14% |
| Na–Na | 3.855 | 1 | 0.0089 | 0.0117 | 0.0188 | 0.0268 | 0.0392 | 0.0519 | 16% |
| Na–Na | 4.064 | 1 | 0.0098 | 0.0130 | 0.0212 | 0.0303 | 0.0445 | 0.0589 | 11% |
| Na–Na | 4.064 | 1 | 0.0098 | 0.0130 | 0.0212 | 0.0304 | 0.0446 | 0.0590 | 9% |
| Na–Na | 4.064 | 1 | 0.0108 | 0.0151 | 0.0254 | 0.0367 | 0.0540 | 0.0716 | 8% |
| Na–Na | 4.064 | 1 | 0.0116 | 0.0167 | 0.0286 | 0.0414 | 0.0612 | 0.0812 | 12% |
| Na–Na | 4.064 | 1 | 0.0102 | 0.0138 | 0.0227 | 0.0327 | 0.0481 | 0.0637 | 11% |
| Na–Na | 4.064 | 1 | 0.0110 | 0.0155 | 0.0262 | 0.0378 | 0.0557 | 0.0739 | 9% |
| Na–Na | 4.064 | 1 | 0.0095 | 0.0125 | 0.0203 | 0.0291 | 0.0427 | 0.0565 | 11% |
| Na–Na | 4.064 | 1 | 0.0087 | 0.0116 | 0.0185 | 0.0264 | 0.0387 | 0.0511 | 9% |
| Na–Na | 4.230 | 1 | 0.0114 | 0.0166 | 0.0284 | 0.0411 | 0.0607 | 0.0805 | 11% |
| Na–P | 2.828 | 1 | 0.0058 | 0.0067 | 0.0096 | 0.0132 | 0.0190 | 0.0249 | 49% |
| Na–P | 2.869 | 1 | 0.0059 | 0.0069 | 0.0101 | 0.0140 | 0.0202 | 0.0265 | 35% |
| Na–P | 2.888 | 1 | 0.0062 | 0.0075 | 0.0113 | 0.0157 | 0.0227 | 0.0299 | 40% |
| Na–P | 2.890 | 1 | 0.0063 | 0.0074 | 0.0109 | 0.0151 | 0.0218 | 0.0287 | 41% |
| Na–P | 2.890 | 1 | 0.0063 | 0.0076 | 0.0114 | 0.0159 | 0.0230 | 0.0302 | 40% |
| Na–P | 2.903 | 1 | 0.0058 | 0.0069 | 0.0100 | 0.0138 | 0.0199 | 0.0262 | 35% |
| Na–P | 2.909 | 1 | 0.0063 | 0.0075 | 0.0112 | 0.0156 | 0.0226 | 0.0297 | 35% |
| Na–P | 2.928 | 1 | 0.0066 | 0.0078 | 0.0118 | 0.0165 | 0.0239 | 0.0315 | 43% |
| Na–P | 2.959 | 1 | 0.0067 | 0.0083 | 0.0127 | 0.0178 | 0.0259 | 0.0342 | 30% |
| Na–P | 2.960 | 1 | 0.0067 | 0.0081 | 0.0124 | 0.0174 | 0.0252 | 0.0332 | 32% |
| Na–P | 2.964 | 1 | 0.0069 | 0.0085 | 0.0131 | 0.0185 | 0.0269 | 0.0354 | 30% |
| Na–P | 2.964 | 1 | 0.0064 | 0.0076 | 0.0114 | 0.0159 | 0.0230 | 0.0302 | 31% |
| Na–P | 2.982 | 1 | 0.0063 | 0.0075 | 0.0112 | 0.0156 | 0.0226 | 0.0297 | 28% |
| Na–P | 2.987 | 1 | 0.0070 | 0.0086 | 0.0133 | 0.0188 | 0.0273 | 0.0360 | 30% |
| Na–P | 2.995 | 1 | 0.0069 | 0.0087 | 0.0135 | 0.0190 | 0.0277 | 0.0366 | 26% |
| Na–P | 3.001 | 1 | 0.0070 | 0.0088 | 0.0137 | 0.0193 | 0.0281 | 0.0371 | 26% |
| Na–P | 3.006 | 1 | 0.0069 | 0.0087 | 0.0135 | 0.0190 | 0.0276 | 0.0365 | 26% |
| Na–P | 3.011 | 1 | 0.0071 | 0.0092 | 0.0145 | 0.0206 | 0.0300 | 0.0397 | 22% |
| Na–P | 3.013 | 1 | 0.0070 | 0.0088 | 0.0137 | 0.0194 | 0.0282 | 0.0372 | 25% |
| Na–P | 3.015 | 1 | 0.0070 | 0.0088 | 0.0137 | 0.0194 | 0.0282 | 0.0372 | 25% |
| Na–P | 3.027 | 1 | 0.0071 | 0.0090 | 0.0141 | 0.0199 | 0.0291 | 0.0384 | 24% |
| Na–P | 3.044 | 1 | 0.0067 | 0.0084 | 0.0130 | 0.0182 | 0.0265 | 0.0350 | 25% |
| Na–P | 3.052 | 1 | 0.0071 | 0.0089 | 0.0140 | 0.0197 | 0.0288 | 0.0380 | 25% |
| Na–P | 3.058 | 1 | 0.0071 | 0.0089 | 0.0139 | 0.0197 | 0.0287 | 0.0379 | 25% |
| Na–P | 3.094 | 1 | 0.0075 | 0.0098 | 0.0157 | 0.0224 | 0.0328 | 0.0433 | 21% |
| Na–P | 3.100 | 1 | 0.0076 | 0.0100 | 0.0161 | 0.0230 | 0.0336 | 0.0444 | 20% |
| Na–P | 3.113 | 1 | 0.0074 | 0.0096 | 0.0152 | 0.0216 | 0.0315 | 0.0416 | 17% |
| Na–P | 3.119 | 1 | 0.0073 | 0.0095 | 0.0151 | 0.0214 | 0.0313 | 0.0413 | 16% |
| Na–P | 3.122 | 1 | 0.0072 | 0.0095 | 0.0151 | 0.0215 | 0.0314 | 0.0415 | 15% |
| Na–P | 3.131 | 1 | 0.0072 | 0.0094 | 0.0149 | 0.0211 | 0.0308 | 0.0407 | 18% |
| Na–P | 3.139 | 1 | 0.0085 | 0.0115 | 0.0190 | 0.0272 | 0.0400 | 0.0530 | 18% |
| Na–P | 3.141 | 1 | 0.0081 | 0.0113 | 0.0186 | 0.0266 | 0.0391 | 0.0517 | 15% |
| Na–P | 3.146 | 1 | 0.0089 | 0.0125 | 0.0208 | 0.0300 | 0.0442 | 0.0586 | 13% |
| Na–P | 3.147 | 1 | 0.0090 | 0.0125 | 0.0210 | 0.0302 | 0.0445 | 0.0589 | 13% |
| Na–P | 3.176 | 1 | 0.0077 | 0.0103 | 0.0166 | 0.0236 | 0.0346 | 0.0458 | 15% |
| Na–P | 3.247 | 1 | 0.0099 | 0.0145 | 0.0247 | 0.0358 | 0.0529 | 0.0702 | 6% |
| Na–P | 3.333 | 1 | 0.0090 | 0.0134 | 0.0227 | 0.0329 | 0.0485 | 0.0642 | 11% |
| Na–P | 3.339 | 1 | 0.0091 | 0.0136 | 0.0231 | 0.0334 | 0.0493 | 0.0654 | 10% |
| Na–Cu | 2.875 | 1 | 0.0057 | 0.0069 | 0.0107 | 0.0151 | 0.0221 | 0.0291 | 43% |
| Na–Cu | 2.886 | 1 | 0.0058 | 0.0073 | 0.0114 | 0.0161 | 0.0235 | 0.0310 | 45% |
| Na–Cu | 2.927 | 1 | 0.0057 | 0.0072 | 0.0112 | 0.0159 | 0.0231 | 0.0306 | 38% |
| Na–Cu | 2.929 | 1 | 0.0063 | 0.0082 | 0.0132 | 0.0188 | 0.0276 | 0.0364 | 42% |
| Na–Cu | 2.929 | 1 | 0.0059 | 0.0079 | 0.0127 | 0.0181 | 0.0265 | 0.0350 | 43% |
| Na–Cu | 2.943 | 1 | 0.0060 | 0.0083 | 0.0135 | 0.0192 | 0.0282 | 0.0373 | 39% |
| Na–Cu | 2.979 | 1 | 0.0066 | 0.0092 | 0.0153 | 0.0220 | 0.0323 | 0.0427 | 39% |
| Na–Cu | 3.000 | 1 | 0.0062 | 0.0080 | 0.0128 | 0.0182 | 0.0267 | 0.0352 | 33% |
| Na–Cu | 3.048 | 1 | 0.0066 | 0.0087 | 0.0142 | 0.0204 | 0.0299 | 0.0396 | 31% |
| Na–Cu | 3.092 | 1 | 0.0068 | 0.0095 | 0.0157 | 0.0227 | 0.0333 | 0.0441 | 29% |
| Na–Cu | 3.101 | 1 | 0.0068 | 0.0093 | 0.0154 | 0.0221 | 0.0325 | 0.0431 | 26% |
| Na–Cu | 3.105 | 1 | 0.0068 | 0.0093 | 0.0153 | 0.0220 | 0.0323 | 0.0427 | 26% |
| Na–Cu | 3.196 | 1 | 0.0083 | 0.0126 | 0.0218 | 0.0317 | 0.0468 | 0.0621 | 23% |
| Na–Cu | 3.245 | 1 | 0.0069 | 0.0099 | 0.0167 | 0.0240 | 0.0354 | 0.0469 | 18% |
| Na–Cu | 3.262 | 1 | 0.0070 | 0.0101 | 0.0171 | 0.0246 | 0.0363 | 0.0481 | 17% |
| Na–Cu | 3.315 | 1 | 0.0074 | 0.0112 | 0.0191 | 0.0276 | 0.0408 | 0.0541 | 17% |
| Na–Cu | 3.343 | 1 | 0.0085 | 0.0130 | 0.0227 | 0.0331 | 0.0490 | 0.0650 | 15% |
| Na–Cu | 3.349 | 1 | 0.0085 | 0.0130 | 0.0227 | 0.0330 | 0.0489 | 0.0648 | 14% |
| Na–In | 3.139 | 1 | 0.0051 | 0.0067 | 0.0107 | 0.0152 | 0.0222 | 0.0293 | 42% |
| Na–In | 3.153 | 1 | 0.0056 | 0.0072 | 0.0115 | 0.0165 | 0.0241 | 0.0319 | 38% |
| Na–In | 3.156 | 1 | 0.0051 | 0.0066 | 0.0104 | 0.0148 | 0.0217 | 0.0286 | 37% |
| Na–In | 3.171 | 1 | 0.0049 | 0.0061 | 0.0094 | 0.0133 | 0.0194 | 0.0256 | 37% |
| Na–In | 3.179 | 1 | 0.0054 | 0.0074 | 0.0120 | 0.0172 | 0.0252 | 0.0333 | 36% |
| Na–In | 3.180 | 1 | 0.0053 | 0.0074 | 0.0119 | 0.0171 | 0.0250 | 0.0331 | 35% |
| Na–In | 3.229 | 1 | 0.0056 | 0.0079 | 0.0129 | 0.0186 | 0.0273 | 0.0361 | 41% |
| Na–In | 3.237 | 1 | 0.0059 | 0.0078 | 0.0128 | 0.0183 | 0.0269 | 0.0355 | 35% |
| Na–In | 3.247 | 1 | 0.0060 | 0.0079 | 0.0130 | 0.0187 | 0.0274 | 0.0363 | 35% |
| Na–In | 3.251 | 1 | 0.0058 | 0.0080 | 0.0132 | 0.0189 | 0.0278 | 0.0368 | 32% |
| Na–In | 3.270 | 1 | 0.0061 | 0.0096 | 0.0163 | 0.0237 | 0.0349 | 0.0463 | 25% |
| Na–In | 3.277 | 1 | 0.0053 | 0.0068 | 0.0109 | 0.0155 | 0.0226 | 0.0299 | 32% |
| Na–In | 3.341 | 1 | 0.0059 | 0.0078 | 0.0128 | 0.0183 | 0.0269 | 0.0355 | 28% |
| Na–In | 3.343 | 1 | 0.0059 | 0.0078 | 0.0128 | 0.0183 | 0.0269 | 0.0356 | 28% |
| Na–In | 3.355 | 1 | 0.0053 | 0.0069 | 0.0111 | 0.0157 | 0.0230 | 0.0304 | 29% |
| Na–In | 3.416 | 1 | 0.0053 | 0.0070 | 0.0112 | 0.0160 | 0.0235 | 0.0310 | 27% |
| Na–In | 3.508 | 1 | 0.0068 | 0.0099 | 0.0168 | 0.0244 | 0.0360 | 0.0477 | 24% |
| Na–In | 3.527 | 1 | 0.0065 | 0.0106 | 0.0184 | 0.0268 | 0.0397 | 0.0526 | 29% |
| Na–In | 3.536 | 1 | 0.0069 | 0.0101 | 0.0172 | 0.0249 | 0.0368 | 0.0488 | 22% |
| Na–In | 3.561 | 1 | 0.0073 | 0.0108 | 0.0186 | 0.0271 | 0.0401 | 0.0532 | 25% |
| Na–In | 3.576 | 1 | 0.0074 | 0.0110 | 0.0190 | 0.0276 | 0.0409 | 0.0542 | 24% |
| Cu–P | 2.269 | 1 | 0.0027 | 0.0029 | 0.0038 | 0.0050 | 0.0070 | 0.0091 | 66% |
| Cu–P | 2.272 | 1 | 0.0026 | 0.0029 | 0.0037 | 0.0048 | 0.0067 | 0.0087 | 69% |
| Cu–P | 2.273 | 1 | 0.0026 | 0.0028 | 0.0036 | 0.0046 | 0.0064 | 0.0083 | 73% |
| Cu–P | 2.296 | 1 | 0.0028 | 0.0030 | 0.0039 | 0.0051 | 0.0072 | 0.0093 | 64% |
| Cu–P | 2.298 | 1 | 0.0028 | 0.0030 | 0.0039 | 0.0052 | 0.0072 | 0.0094 | 63% |
| Cu–P | 2.308 | 1 | 0.0029 | 0.0033 | 0.0044 | 0.0059 | 0.0084 | 0.0110 | 69% |
| Cu–P | 2.320 | 1 | 0.0030 | 0.0033 | 0.0044 | 0.0058 | 0.0083 | 0.0108 | 63% |
| Cu–P | 2.321 | 1 | 0.0029 | 0.0032 | 0.0042 | 0.0056 | 0.0079 | 0.0103 | 63% |
| Cu–P | 2.325 | 1 | 0.0030 | 0.0033 | 0.0044 | 0.0059 | 0.0083 | 0.0108 | 67% |
| Cu–P | 2.325 | 1 | 0.0030 | 0.0033 | 0.0045 | 0.0060 | 0.0085 | 0.0111 | 62% |
| Cu–P | 2.330 | 1 | 0.0031 | 0.0037 | 0.0051 | 0.0070 | 0.0100 | 0.0130 | 66% |
| Cu–P | 2.340 | 1 | 0.0032 | 0.0036 | 0.0051 | 0.0069 | 0.0098 | 0.0128 | 63% |
| Cu–P | 2.343 | 1 | 0.0031 | 0.0035 | 0.0048 | 0.0065 | 0.0092 | 0.0120 | 57% |
| Cu–P | 2.343 | 1 | 0.0032 | 0.0035 | 0.0047 | 0.0063 | 0.0089 | 0.0116 | 65% |
| Cu–P | 2.345 | 1 | 0.0031 | 0.0035 | 0.0049 | 0.0066 | 0.0093 | 0.0122 | 57% |
| Cu–P | 2.348 | 1 | 0.0033 | 0.0038 | 0.0053 | 0.0072 | 0.0102 | 0.0134 | 69% |
| Cu–P | 2.372 | 1 | 0.0034 | 0.0039 | 0.0056 | 0.0076 | 0.0109 | 0.0142 | 60% |
| Cu–P | 2.374 | 1 | 0.0034 | 0.0039 | 0.0056 | 0.0076 | 0.0109 | 0.0143 | 60% |
| Cu–P | 2.376 | 1 | 0.0033 | 0.0038 | 0.0053 | 0.0072 | 0.0103 | 0.0136 | 57% |
| Cu–P | 2.385 | 1 | 0.0033 | 0.0039 | 0.0055 | 0.0075 | 0.0108 | 0.0141 | 55% |
| Cu–P | 2.442 | 1 | 0.0041 | 0.0055 | 0.0087 | 0.0124 | 0.0180 | 0.0238 | 39% |
| Cu–P | 2.463 | 1 | 0.0039 | 0.0050 | 0.0076 | 0.0106 | 0.0154 | 0.0202 | 47% |
| Cu–P | 2.493 | 1 | 0.0044 | 0.0064 | 0.0104 | 0.0148 | 0.0216 | 0.0286 | 31% |
| Cu–P | 2.558 | 1 | 0.0044 | 0.0060 | 0.0096 | 0.0136 | 0.0200 | 0.0264 | 28% |
| In–P | 2.563 | 1 | 0.0024 | 0.0027 | 0.0035 | 0.0046 | 0.0065 | 0.0085 | 71% |
| In–P | 2.564 | 1 | 0.0025 | 0.0027 | 0.0036 | 0.0048 | 0.0068 | 0.0089 | 77% |
| In–P | 2.571 | 1 | 0.0025 | 0.0027 | 0.0036 | 0.0048 | 0.0067 | 0.0088 | 69% |
| In–P | 2.574 | 1 | 0.0026 | 0.0028 | 0.0037 | 0.0049 | 0.0069 | 0.0090 | 69% |
| In–P | 2.575 | 1 | 0.0026 | 0.0029 | 0.0040 | 0.0054 | 0.0077 | 0.0100 | 75% |
| In–P | 2.576 | 1 | 0.0026 | 0.0028 | 0.0037 | 0.0050 | 0.0070 | 0.0091 | 69% |
| In–P | 2.577 | 1 | 0.0026 | 0.0030 | 0.0041 | 0.0055 | 0.0078 | 0.0102 | 75% |
| In–P | 2.588 | 1 | 0.0026 | 0.0029 | 0.0038 | 0.0051 | 0.0072 | 0.0094 | 68% |
| In–P | 2.590 | 1 | 0.0026 | 0.0029 | 0.0040 | 0.0054 | 0.0076 | 0.0100 | 67% |
| In–P | 2.612 | 1 | 0.0026 | 0.0030 | 0.0041 | 0.0056 | 0.0079 | 0.0103 | 65% |
| In–P | 2.617 | 1 | 0.0027 | 0.0030 | 0.0042 | 0.0056 | 0.0080 | 0.0105 | 67% |
| In–P | 2.626 | 1 | 0.0027 | 0.0031 | 0.0042 | 0.0056 | 0.0080 | 0.0105 | 67% |
| In–P | 2.635 | 1 | 0.0031 | 0.0034 | 0.0049 | 0.0066 | 0.0095 | 0.0125 | 67% |
| In–P | 2.646 | 1 | 0.0028 | 0.0033 | 0.0047 | 0.0064 | 0.0091 | 0.0120 | 62% |
| In–P | 2.647 | 1 | 0.0028 | 0.0033 | 0.0046 | 0.0062 | 0.0089 | 0.0116 | 68% |
| In–P | 2.657 | 1 | 0.0029 | 0.0034 | 0.0048 | 0.0065 | 0.0093 | 0.0122 | 68% |
| In–P | 2.673 | 1 | 0.0030 | 0.0035 | 0.0051 | 0.0070 | 0.0100 | 0.0131 | 63% |
| In–P | 2.686 | 1 | 0.0032 | 0.0039 | 0.0058 | 0.0081 | 0.0118 | 0.0155 | 57% |
| In–P | 2.856 | 1 | 0.0042 | 0.0062 | 0.0102 | 0.0147 | 0.0215 | 0.0285 | 38% |
| Cu–Cu | 2.513 | 1 | 0.0029 | 0.0036 | 0.0056 | 0.0080 | 0.0116 | 0.0153 | 54% |
| Cu–Cu | 2.560 | 1 | 0.0034 | 0.0046 | 0.0075 | 0.0107 | 0.0158 | 0.0208 | 57% |
| Cu–Cu | 2.586 | 1 | 0.0038 | 0.0054 | 0.0090 | 0.0130 | 0.0192 | 0.0254 | 63% |
| Cu–Cu | 2.598 | 1 | 0.0033 | 0.0045 | 0.0073 | 0.0104 | 0.0153 | 0.0202 | 43% |
| Cu–Cu | 2.696 | 1 | 0.0043 | 0.0068 | 0.0119 | 0.0173 | 0.0256 | 0.0340 | 30% |
| Cu–Cu | 2.726 | 1 | 0.0053 | 0.0094 | 0.0170 | 0.0249 | 0.0370 | 0.0492 | 43% |
| Cu–Cu | 2.888 | 1 | 0.0053 | 0.0096 | 0.0174 | 0.0257 | 0.0381 | 0.0507 | 9% |
| Cu–Cu | 2.942 | 1 | 0.0059 | 0.0120 | 0.0223 | 0.0329 | 0.0490 | 0.0652 | 4% |
| Cu–Cu | 2.991 | 1 | 0.0065 | 0.0143 | 0.0269 | 0.0398 | 0.0593 | 0.0790 | 11% |
| Cu–Cu | 3.243 | 1 | 0.0050 | 0.0098 | 0.0179 | 0.0264 | 0.0393 | 0.0522 | 1% |
| Cu–Cu | 3.299 | 1 | 0.0052 | 0.0096 | 0.0175 | 0.0257 | 0.0383 | 0.0509 | 5% |
| In–Cu | 2.597 | 1 | 0.0025 | 0.0032 | 0.0051 | 0.0072 | 0.0106 | 0.0140 | 71% |
| In–Cu | 2.603 | 1 | 0.0025 | 0.0032 | 0.0052 | 0.0074 | 0.0108 | 0.0142 | 69% |
| In–Cu | 2.652 | 1 | 0.0027 | 0.0036 | 0.0058 | 0.0083 | 0.0122 | 0.0162 | 60% |
| In–Cu | 2.677 | 1 | 0.0028 | 0.0038 | 0.0062 | 0.0090 | 0.0132 | 0.0175 | 56% |
| In–Cu | 2.693 | 1 | 0.0028 | 0.0039 | 0.0065 | 0.0094 | 0.0138 | 0.0182 | 56% |
| In–Cu | 2.716 | 1 | 0.0029 | 0.0041 | 0.0069 | 0.0100 | 0.0147 | 0.0194 | 57% |
| In–Cu | 2.737 | 1 | 0.0031 | 0.0044 | 0.0075 | 0.0108 | 0.0160 | 0.0212 | 53% |
| In–Cu | 2.742 | 1 | 0.0031 | 0.0045 | 0.0077 | 0.0112 | 0.0165 | 0.0219 | 48% |
| In–Cu | 2.750 | 1 | 0.0031 | 0.0045 | 0.0077 | 0.0112 | 0.0165 | 0.0219 | 50% |
| In–Cu | 2.757 | 1 | 0.0034 | 0.0051 | 0.0089 | 0.0129 | 0.0191 | 0.0254 | 45% |
| In–Cu | 2.778 | 1 | 0.0032 | 0.0048 | 0.0082 | 0.0119 | 0.0175 | 0.0232 | 43% |
| In–Cu | 2.789 | 1 | 0.0040 | 0.0070 | 0.0125 | 0.0184 | 0.0274 | 0.0363 | 36% |
| In–Cu | 2.877 | 1 | 0.0039 | 0.0068 | 0.0123 | 0.0181 | 0.0268 | 0.0357 | 29% |
| In–Cu | 2.878 | 1 | 0.0039 | 0.0067 | 0.0120 | 0.0176 | 0.0262 | 0.0348 | 33% |
| In–Cu | 2.882 | 1 | 0.0040 | 0.0068 | 0.0123 | 0.0180 | 0.0267 | 0.0355 | 33% |
| In–Cu | 2.908 | 1 | 0.0039 | 0.0072 | 0.0131 | 0.0193 | 0.0286 | 0.0380 | 31% |
| In–Cu | 2.929 | 1 | 0.0043 | 0.0079 | 0.0143 | 0.0211 | 0.0313 | 0.0416 | 29% |
| In–Cu | 2.930 | 1 | 0.0041 | 0.0076 | 0.0138 | 0.0203 | 0.0302 | 0.0402 | 29% |
| In–Cu | 2.998 | 1 | 0.0050 | 0.0110 | 0.0205 | 0.0304 | 0.0453 | 0.0603 | 18% |
| In–Cu | 3.323 | 1 | 0.0063 | 0.0154 | 0.0294 | 0.0437 | 0.0653 | 0.0869 | 6% |
| In–In | 2.763 | 1 | 0.0017 | 0.0022 | 0.0034 | 0.0048 | 0.0070 | 0.0092 | 78% |
| In–In | 2.871 | 1 | 0.0020 | 0.0027 | 0.0045 | 0.0064 | 0.0095 | 0.0125 | 68% |
| In–In | 2.955 | 1 | 0.0026 | 0.0040 | 0.0071 | 0.0103 | 0.0152 | 0.0202 | 68% |
| In–In | 2.961 | 1 | 0.0026 | 0.0041 | 0.0073 | 0.0107 | 0.0158 | 0.0210 | 68% |
| In–In | 2.963 | 1 | 0.0024 | 0.0037 | 0.0064 | 0.0093 | 0.0137 | 0.0182 | 61% |
| In–In | 3.186 | 1 | 0.0033 | 0.0063 | 0.0116 | 0.0171 | 0.0254 | 0.0338 | 48% |
| In–In | 3.188 | 1 | 0.0031 | 0.0057 | 0.0104 | 0.0153 | 0.0228 | 0.0303 | 46% |
| In–In | 3.215 | 1 | 0.0034 | 0.0066 | 0.0123 | 0.0181 | 0.0270 | 0.0359 | 46% |
| In–In | 3.239 | 1 | 0.0034 | 0.0066 | 0.0122 | 0.0179 | 0.0267 | 0.0355 | 45% |
| In–In | 3.240 | 1 | 0.0040 | 0.0093 | 0.0175 | 0.0260 | 0.0388 | 0.0516 | 41% |
| In–In | 3.249 | 1 | 0.0040 | 0.0093 | 0.0176 | 0.0261 | 0.0390 | 0.0519 | 41% |

Where a shell is narrow, a measurement sees its thermal σ² and the static variance of its lengths added together. By kind, and split at any gap of over 0.2 Å, these are:

| Pair | Contacts in the primitive cell | Mean length (Å) | Static variance (Å²) | Thermal σ² at 20 K (Å²) | At 300 K | Range of lengths (Å) | Range of σ² at 300 K |
| --- | --- | --- | --- | --- | --- | --- | --- |
| Li–Li from 2.65 Å | 2 | 2.676 | 0.0010 | 0.0130 | 0.0202 | 2.645 to 2.707 | 0.0195 to 0.0209 |
| Li–Li from 3.13 Å | 1 | 3.126 | 0.0000 | 0.0178 | 0.0352 | 3.126 to 3.126 | 0.0352 to 0.0352 |
| Na–Li from 2.94 Å | 11 | 3.070 | 0.0064 | 0.0112 | 0.0228 | 2.942 to 3.203 | 0.0200 to 0.0279 |
| Na–Li from 3.46 Å | 6 | 3.574 | 0.0091 | 0.0149 | 0.0376 | 3.465 to 3.720 | 0.0267 to 0.0488 |
| Li–P | 27 | 2.613 | 0.0096 | 0.0100 | 0.0191 | 2.432 to 2.832 | 0.0104 to 0.0387 |
| Li–Cu | 21 | 2.733 | 0.0512 | 0.0094 | 0.0195 | 2.463 to 3.288 | 0.0114 to 0.0324 |
| Li–In | 16 | 3.098 | 0.0279 | 0.0103 | 0.0239 | 2.820 to 3.354 | 0.0135 to 0.0430 |
| Na–Na from 3.32 Å | 10 | 3.394 | 0.0042 | 0.0091 | 0.0263 | 3.319 to 3.512 | 0.0240 to 0.0284 |
| Na–Na from 3.75 Å | 2 | 3.801 | 0.0029 | 0.0089 | 0.0262 | 3.748 to 3.855 | 0.0256 to 0.0268 |
| Na–Na from 4.06 Å | 9 | 4.082 | 0.0027 | 0.0103 | 0.0340 | 4.064 to 4.230 | 0.0264 to 0.0414 |
| Na–P | 38 | 3.039 | 0.0142 | 0.0072 | 0.0208 | 2.828 to 3.339 | 0.0132 to 0.0358 |
| Na–Cu | 18 | 3.085 | 0.0254 | 0.0068 | 0.0225 | 2.875 to 3.349 | 0.0151 to 0.0331 |
| Na–In | 21 | 3.317 | 0.0209 | 0.0059 | 0.0194 | 3.139 to 3.576 | 0.0133 to 0.0276 |
| Cu–P | 24 | 2.355 | 0.0049 | 0.0032 | 0.0073 | 2.269 to 2.558 | 0.0046 to 0.0148 |
| In–P | 19 | 2.623 | 0.0044 | 0.0028 | 0.0062 | 2.563 to 2.856 | 0.0046 to 0.0147 |
| Cu–Cu from 2.51 Å | 9 | 2.722 | 0.0281 | 0.0045 | 0.0203 | 2.513 to 2.991 | 0.0080 to 0.0398 |
| Cu–Cu from 3.24 Å | 2 | 3.271 | 0.0008 | 0.0051 | 0.0261 | 3.243 to 3.299 | 0.0257 to 0.0264 |
| In–Cu from 2.60 Å | 19 | 2.784 | 0.0129 | 0.0034 | 0.0143 | 2.597 to 2.998 | 0.0072 to 0.0304 |
| In–Cu from 3.32 Å | 1 | 3.323 | 0.0000 | 0.0063 | 0.0437 | 3.323 to 3.323 | 0.0437 to 0.0437 |
| In–In from 2.76 Å | 5 | 2.903 | 0.0061 | 0.0023 | 0.0083 | 2.763 to 2.963 | 0.0048 to 0.0107 |
| In–In from 3.19 Å | 6 | 3.219 | 0.0006 | 0.0035 | 0.0201 | 3.186 to 3.249 | 0.0153 to 0.0261 |

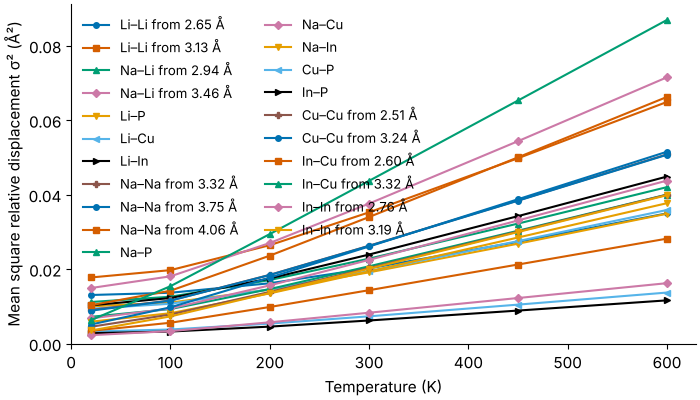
The mean σ² of each kind of near contact in S4. A stiff bond has a small value that rises slowly.

### Pair distribution

Every pair within 13.5 Å adds a Gaussian of variance σ² at its distance. With ρᵢⱼ(r) the pairs of two elements per Å and per atom, each counted from both of its atoms, ρ the atoms per Å³ and w an element's weight, G(r) = Σ wᵢ·wⱼ·ρᵢⱼ(r)/(⟨w⟩²·r) − 4πr·ρ. Here ρ = 1/18.369. For X-rays w is taken as the atomic number, and for neutrons it is the natural element's scattering length in pymatgen's table. That length is negative for Li, whose pairs with the other elements give negative peaks. At 300 K, in 1/Å²:

| r (Å) | X-rays | neutrons |
| --- | --- | --- |
| 1.20 | −0.82 | −0.82 |
| 1.30 | −0.89 | −0.89 |
| 1.40 | −0.96 | −0.96 |
| 1.50 | −1.03 | −1.03 |
| 1.60 | −1.09 | −1.09 |
| 1.70 | −1.16 | −1.16 |
| 1.80 | −1.23 | −1.23 |
| 1.90 | −1.30 | −1.30 |
| 2.00 | −1.37 | −1.37 |
| 2.10 | −1.40 | −1.34 |
| 2.20 | −0.97 | −0.05 |
| 2.30 | −0.03 | 2.47 |
| 2.40 | −0.16 | 1.31 |
| 2.50 | 0.67 | 0.34 |
| 2.60 | 2.57 | 1.27 |
| 2.70 | 2.34 | 0.86 |
| 2.80 | 1.82 | 0.74 |
| 2.90 | 1.53 | 1.07 |
| 3.00 | 1.11 | 1.01 |
| 3.10 | 0.68 | 0.56 |
| 3.20 | 0.43 | 0.08 |
| 3.30 | −0.13 | −0.47 |
| 3.40 | −0.92 | −1.12 |
| 3.50 | −1.49 | −1.72 |
| 3.60 | −1.62 | −2.08 |
| 3.70 | −1.39 | −2.10 |
| 3.80 | −1.00 | −1.60 |
| 3.90 | −0.18 | −0.19 |
| 4.00 | 0.96 | 1.68 |
| 4.10 | 1.28 | 2.19 |
| 4.20 | 0.68 | 1.40 |
| 4.30 | 0.17 | 0.87 |
| 4.40 | −0.07 | 0.64 |
| 4.50 | −0.14 | 0.63 |
| 4.60 | 0.02 | 0.78 |
| 4.70 | 0.59 | 0.89 |
| 4.80 | 1.34 | 0.91 |
| 4.90 | 1.74 | 0.81 |
| 5.00 | 1.52 | 0.45 |
| 5.10 | 0.81 | −0.17 |
| 5.20 | −0.09 | −0.84 |
| 5.30 | −0.83 | −1.33 |
| 5.40 | −1.16 | −1.54 |
| 5.50 | −1.21 | −1.49 |
| 5.60 | −1.30 | −1.30 |
| 5.70 | −1.34 | −1.00 |
| 5.80 | −1.08 | −0.56 |
| 5.90 | −0.49 | −0.06 |
| 6.00 | 0.13 | 0.38 |
| 6.10 | 0.59 | 0.80 |
| 6.20 | 1.06 | 1.23 |
| 6.30 | 1.46 | 1.38 |
| 6.40 | 1.38 | 1.10 |
| 6.50 | 0.81 | 0.48 |
| 6.60 | 0.07 | −0.28 |
| 6.70 | −0.46 | −0.87 |
| 6.80 | −0.61 | −1.01 |
| 6.90 | −0.45 | −0.61 |
| 7.00 | −0.13 | 0.12 |
| 7.10 | 0.17 | 0.75 |
| 7.20 | 0.15 | 0.88 |
| 7.30 | −0.30 | 0.33 |
| 7.40 | −0.77 | −0.49 |
| 7.50 | −0.91 | −1.01 |
| 7.60 | −0.74 | −1.10 |
| 7.70 | −0.45 | −0.94 |
| 7.80 | −0.27 | −0.72 |
| 7.90 | −0.17 | −0.46 |
| 8.00 | 0.12 | 0.08 |

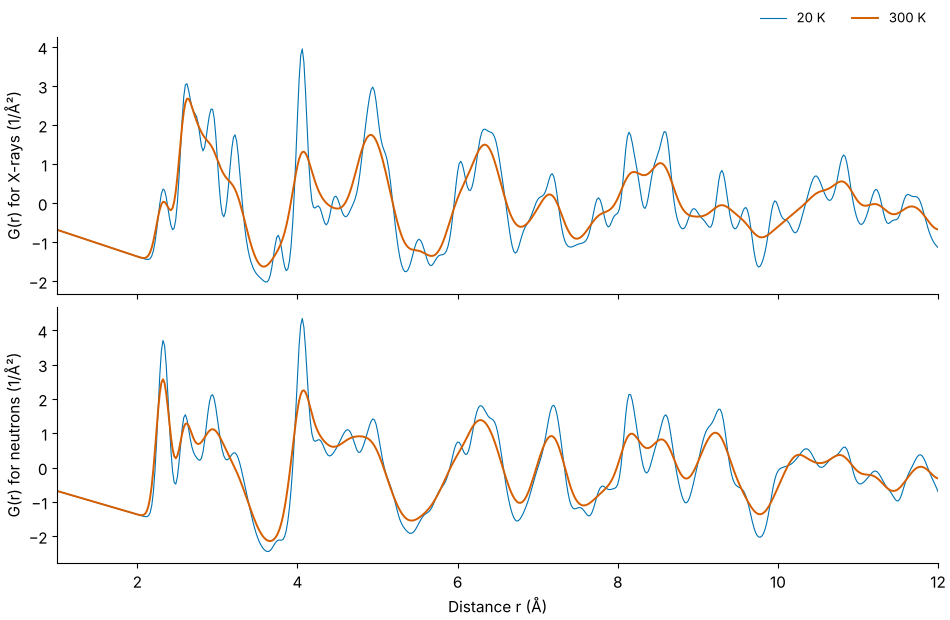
The reduced pair distribution function of S4 at 20 and 300 K, weighted for X-rays and for neutrons. The peaks' widths come from harmonic vibration alone, with no instrument's blur.

### Kinetic energies and isotopes

An atom's kinetic energy K is half of its share of every mode's energy, and its mean force constant is its mass times its mean square angular frequency. K exceeds the classical 3kT/2 by an amount that, when hot, goes as the force constant over the mass, so among one element's sites the stiffest draws the heavy isotopes most. Modes too soft to count elsewhere are given their classical energy here. For a nominal isotope one unit heavier than the element's mean mass m, whether or not it has one, ln β = (K/kT − 3/2)/(m + 1), to first order in the mass. For the first site below at 300 K that is (44.863/25.852 − 1.5)/(6.94 + 1) = 29.65×10⁻³. Between two phases at equilibrium the difference of their 1000 ln β is the vibrational part of the fractionation, per thousand. In the heaviest elements the nucleus's size matters more.

| Element | Atoms | Nearest neighbour (Å) | K at 20 K (meV) | K at 300 K | K at 600 K | Force constant (N/m) | 1000 ln β at 300 K | At 600 K |
| --- | --- | --- | --- | --- | --- | --- | --- | --- |
| Li | 1 | 2.551 | 26.363 | 44.863 | 80.683 | 35 | 29.65 | 7.62 |
| Li | 1 | 2.432 | 34.734 | 49.059 | 82.932 | 60 | 50.08 | 13.09 |
| Li | 1 | 2.604 | 23.907 | 43.759 | 80.101 | 28 | 24.26 | 6.20 |
| Li | 1 | 2.541 | 26.550 | 44.962 | 80.737 | 35 | 30.13 | 7.75 |
| Li | 1 | 2.463 | 33.955 | 48.604 | 82.683 | 57 | 47.87 | 12.49 |
| Li | 1 | 2.480 | 32.328 | 47.625 | 82.146 | 51 | 43.10 | 11.18 |
| Li | 1 | 2.605 | 23.127 | 43.637 | 80.046 | 28 | 23.67 | 6.06 |
| Li | 1 | 2.527 | 29.025 | 46.176 | 81.384 | 43 | 36.04 | 9.32 |
| Na | 1 | 2.875 | 14.621 | 40.727 | 78.541 | 36 | 3.14 | 0.79 |
| Na | 1 | 2.869 | 16.025 | 41.118 | 78.740 | 43 | 3.77 | 0.95 |
| Na | 1 | 2.909 | 14.888 | 40.783 | 78.568 | 37 | 3.23 | 0.82 |
| Na | 1 | 3.139 | 11.752 | 40.015 | 78.178 | 23 | 1.99 | 0.50 |
| Na | 1 | 2.929 | 14.504 | 40.659 | 78.505 | 35 | 3.03 | 0.77 |
| Na | 1 | 2.886 | 15.022 | 40.818 | 78.586 | 38 | 3.29 | 0.83 |
| Na | 1 | 2.828 | 15.615 | 40.999 | 78.680 | 41 | 3.58 | 0.91 |
| Na | 1 | 2.903 | 16.622 | 41.232 | 78.797 | 45 | 3.96 | 1.00 |
| P | 1 | 2.272 | 25.211 | 44.655 | 80.583 | 150 | 7.11 | 1.83 |
| P | 1 | 2.432 | 21.042 | 42.940 | 79.687 | 106 | 5.03 | 1.29 |
| P | 1 | 2.574 | 21.087 | 42.904 | 79.662 | 104 | 4.99 | 1.27 |
| P | 1 | 2.320 | 22.254 | 43.543 | 80.000 | 121 | 5.76 | 1.48 |
| P | 1 | 2.340 | 22.577 | 43.384 | 79.908 | 116 | 5.57 | 1.42 |
| P | 1 | 2.269 | 25.063 | 44.533 | 80.516 | 147 | 6.96 | 1.79 |
| P | 1 | 2.296 | 24.523 | 44.425 | 80.465 | 144 | 6.83 | 1.76 |
| P | 1 | 2.343 | 24.788 | 44.277 | 80.375 | 140 | 6.65 | 1.71 |
| P | 1 | 2.571 | 21.483 | 43.020 | 79.722 | 107 | 5.13 | 1.31 |
| P | 1 | 2.372 | 23.863 | 43.935 | 80.197 | 131 | 6.24 | 1.60 |
| P | 1 | 2.348 | 23.704 | 43.861 | 80.156 | 129 | 6.15 | 1.57 |
| P | 1 | 2.308 | 23.374 | 43.720 | 80.086 | 125 | 5.98 | 1.53 |
| Cu | 1 | 2.376 | 11.695 | 40.168 | 78.259 | 71 | 0.83 | 0.21 |
| Cu | 1 | 2.269 | 13.396 | 40.722 | 78.546 | 100 | 1.17 | 0.30 |
| Cu | 1 | 2.320 | 12.891 | 40.516 | 78.438 | 89 | 1.04 | 0.26 |
| Cu | 1 | 2.513 | 12.545 | 40.247 | 78.296 | 75 | 0.88 | 0.22 |
| Cu | 1 | 2.325 | 11.211 | 40.193 | 78.273 | 73 | 0.85 | 0.21 |
| Cu | 1 | 2.343 | 10.925 | 40.065 | 78.208 | 66 | 0.77 | 0.20 |
| Cu | 1 | 2.272 | 14.666 | 41.017 | 78.696 | 116 | 1.34 | 0.34 |
| Cu | 1 | 2.321 | 12.355 | 40.403 | 78.381 | 84 | 0.97 | 0.25 |
| Cu | 1 | 2.348 | 11.423 | 40.135 | 78.243 | 69 | 0.81 | 0.21 |
| Cu | 1 | 2.308 | 11.987 | 40.289 | 78.321 | 77 | 0.91 | 0.23 |
| In | 1 | 2.617 | 10.661 | 39.978 | 78.163 | 111 | 0.40 | 0.10 |
| In | 1 | 2.574 | 11.221 | 40.174 | 78.264 | 129 | 0.47 | 0.12 |
| In | 1 | 2.652 | 9.398 | 39.691 | 78.016 | 84 | 0.30 | 0.08 |
| In | 1 | 2.564 | 9.964 | 39.876 | 78.111 | 101 | 0.37 | 0.09 |
| In | 1 | 2.635 | 9.263 | 39.675 | 78.008 | 83 | 0.30 | 0.08 |
| In | 1 | 2.647 | 9.919 | 39.815 | 78.079 | 96 | 0.35 | 0.09 |
| In | 1 | 2.563 | 11.681 | 40.307 | 78.333 | 142 | 0.51 | 0.13 |
| In | 1 | 2.597 | 9.098 | 39.678 | 78.010 | 83 | 0.30 | 0.08 |
| In | 1 | 2.626 | 9.186 | 39.661 | 78.001 | 81 | 0.29 | 0.07 |
| In | 1 | 2.575 | 9.179 | 39.848 | 78.099 | 99 | 0.36 | 0.09 |

## Limits

As a test, six supercells were drawn from the harmonic phonons' own distribution of displacements, with zero-point motion. This is the rms force that the harmonic constants miss in them, as a share of the whole, at the first of 100, 300 and 600 K where it passes 40%. The test's supercell is smaller than the phonons', and has harmonic constants of its own. A large share need not shift an element's mean frequency much.

| T (K) | All atoms of S4 | Li | Na | P | Cu | In |
| --- | --- | --- | --- | --- | --- | --- |
| 600 | 42% | 54% | 39% | 41% | 43% | 36% |

The motion is harmonic, so the peaks are symmetric. These values have no error bar of their own. In S4 42% of the rms force at 600 K isn't harmonic, so its values at that temperature and above are rough. No separate long-range electric term is added to the phonons, so the splitting of longitudinal from transverse optical modes is missing at Γ and rough near it. Neutrons are strongly absorbed by natural In, and that absorption is left out.
